# The search for the structures of ZnSb12O19

The nominal charges in ZnSb12O19 are Zn +2, Sb +3 and O -2. A search relaxed 34043 starts, in cells of up to 64 atoms, and found 3888 distinct states, numbered from the lowest. These energies come from a learned interatomic potential, not from DFT, and are for static structures at zero pressure. They are in meV per atom above the lowest state. A structure is given by its space group, its conventional cell in Å and degrees, and one atom of each site, with its Wyckoff position and fractional coordinates. Wave vectors and meshes refer to the primitive cell that was calculated, which isn't always the one printed. An atom's neighbours are those within 1.2 times the distance of its nearest, with each distance scaled by the two atoms' covalent radii, and any within the sum of those radii.

## The course of the search

Of the states, 22 lie within 5 meV/atom of the lowest, 110 within 10, 679 within 25, 2408 within 50 and 3320 within 100. After the first search, 3 more lineages each began from starts of their own, and then all were merged. Before the merger the first search ended at +16.0 meV/atom, and the others at 0.0, +11.1 and +14.1. No start reached the lowest state directly: it came from changing or reordering another, so a lower state may well exist. Within 50 meV/atom of it, starts reached 2395 states, 1695 of them only once and 205 twice. By the Chao1 estimate about 6969 more in that range were missed.

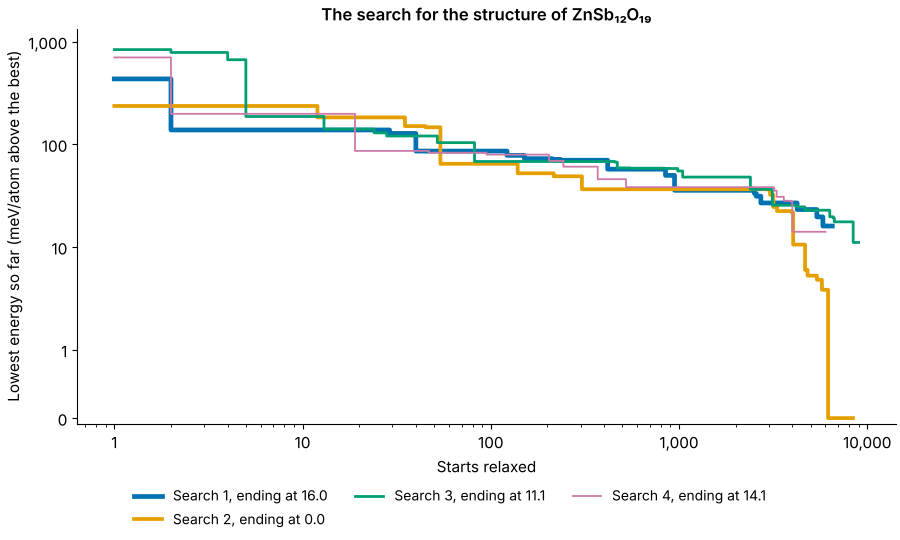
The lowest energy against the number of starts in 4 independent searches, which ended at 16.0, 0.0, 11.1 and 14.1 meV/atom above the lowest state. They were then merged, and 3,960 more starts, not shown, found nothing lower. The energy axis is linear up to 1 meV/atom and logarithmic above.

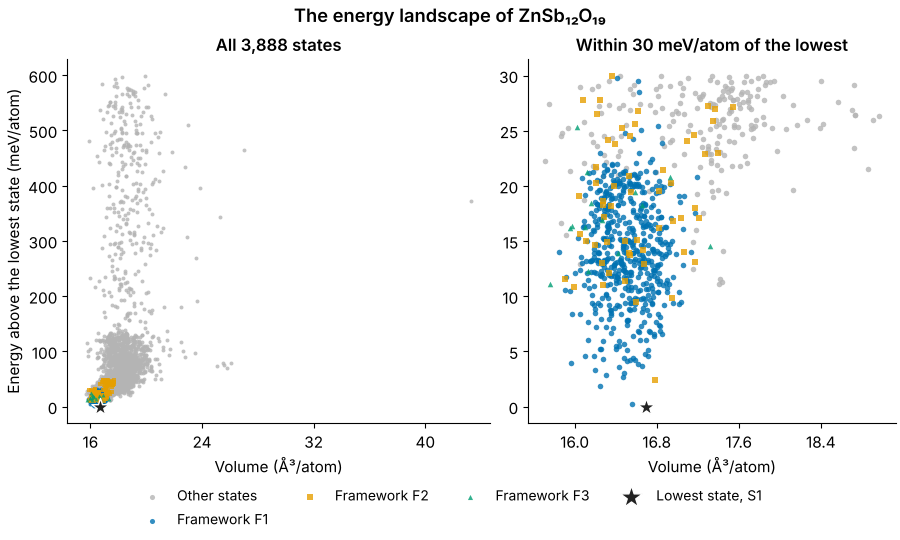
The energy and volume of the 3,888 states that the search relaxed fully, of which 824 lie within 30 meV/atom of the lowest. The lowest, S1, has space group P1 and 16.70 Å³/atom. Only the lower starts were followed to the end, so high states are under-counted. A framework's colour marks any state that loosely matches its geometry, in a cell of any size.

## The low-lying structures

S1, with 64 atoms in the cell that was calculated:
P1; a 9.594, b 9.873, c 12.529, α 68.5, β 75.4, γ 84.8
Zn 0.184 0.169 0.585
Zn 0.303 0.489 0.818
Sb 0.990 0.967 0.463
Sb 0.612 0.940 0.137
Sb 0.046 0.566 0.561
Sb 0.914 0.350 0.424
Sb 0.327 0.138 0.830
Sb 0.818 0.698 0.342
Sb 0.821 0.179 0.718
Sb 0.187 0.778 0.219
Sb 0.516 0.297 0.570
Sb 0.395 0.667 0.511
Sb 0.671 0.572 0.683
Sb 0.349 0.396 0.258
Sb 0.975 0.956 0.970
Sb 0.618 0.919 0.611
Sb 0.069 0.564 0.049
Sb 0.926 0.340 0.928
Sb 0.391 0.062 0.384
Sb 0.167 0.145 0.171
Sb 0.832 0.813 0.814
Sb 0.801 0.174 0.221
Sb 0.193 0.820 0.722
Sb 0.573 0.360 0.968
Sb 0.420 0.704 0.967
Sb 0.656 0.590 0.156
O 0.744 0.298 0.562
O 0.995 0.245 0.587
O 0.292 0.228 0.671
O 0.247 0.975 0.570
O 0.775 0.963 0.474
O 0.746 0.994 0.214
O 0.024 0.770 0.458
O 0.986 0.766 0.208
O 0.551 0.740 0.593
O 0.675 0.742 0.227
O 0.795 0.507 0.329
O 0.985 0.528 0.433
O 0.248 0.548 0.493
O 0.263 0.649 0.670
O 0.525 0.211 0.740
O 0.301 0.238 0.419
O 0.970 0.003 0.802
O 0.500 0.492 0.581
O 0.505 0.479 0.289
O 0.984 0.220 0.093
O 0.995 0.517 0.930
O 0.235 0.014 0.331
O 0.210 0.984 0.115
O 0.763 0.964 0.995
O 0.769 0.000 0.699
O 0.994 0.758 0.971
O 0.005 0.786 0.701
O 0.524 0.746 0.082
O 0.718 0.751 0.713
O 0.752 0.458 0.853
O 0.742 0.295 0.059
O 0.260 0.581 0.941
O 0.238 0.714 0.081
O 0.456 0.231 0.225
O 0.250 0.290 0.887
O 0.986 0.054 0.291
O 0.501 0.506 0.046
O 0.505 0.512 0.816
Zn has 4 O at 1.90–2.04 Å; Sb has 3 or 4 O at 1.90–2.34 Å (uncounted ones from 2.37).
Volume 16.70 Å³/atom. Energy 0.0 meV/atom.
By those neighbours, no two Zn share an anion; the Sb polyhedra share corners and edges with one another and form a three-dimensional network. All the bonds between cations and anions together form a three-dimensional network.

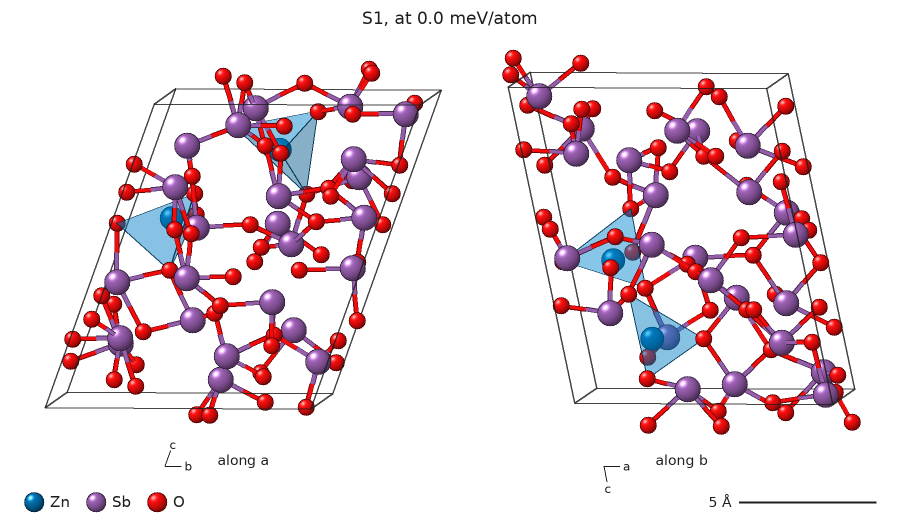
S1, at 0.0 meV/atom, seen along a (left) and along b (right), with its conventional cell outlined. Polyhedra are drawn round Zn.

S2, with 64 atoms in the cell that was calculated:
P1; a 9.706, b 9.854, c 12.505, α 68.1, β 72.8, γ 84.1
Zn 0.179 0.154 0.614
Zn 0.309 0.480 0.829
Sb 0.004 0.953 0.459
Sb 0.607 0.942 0.126
Sb 0.055 0.543 0.559
Sb 0.917 0.353 0.419
Sb 0.324 0.127 0.836
Sb 0.806 0.703 0.334
Sb 0.835 0.175 0.722
Sb 0.175 0.810 0.214
Sb 0.526 0.289 0.576
Sb 0.423 0.670 0.522
Sb 0.688 0.558 0.697
Sb 0.307 0.451 0.330
Sb 0.972 0.968 0.967
Sb 0.616 0.929 0.579
Sb 0.068 0.579 0.056
Sb 0.941 0.339 0.945
Sb 0.370 0.075 0.379
Sb 0.177 0.170 0.129
Sb 0.815 0.798 0.808
Sb 0.710 0.173 0.246
Sb 0.183 0.805 0.733
Sb 0.579 0.362 0.979
Sb 0.415 0.704 0.969
Sb 0.646 0.590 0.150
O 0.749 0.293 0.563
O 0.005 0.255 0.580
O 0.291 0.240 0.680
O 0.259 0.969 0.583
O 0.803 0.941 0.461
O 0.739 0.008 0.193
O 0.060 0.754 0.470
O 0.981 0.781 0.203
O 0.553 0.733 0.594
O 0.681 0.747 0.215
O 0.800 0.508 0.324
O 0.981 0.532 0.430
O 0.256 0.513 0.472
O 0.267 0.633 0.676
O 0.523 0.200 0.749
O 0.308 0.243 0.434
O 0.006 0.040 0.789
O 0.509 0.484 0.586
O 0.507 0.492 0.305
O 0.991 0.228 0.101
O 0.011 0.522 0.932
O 0.548 0.011 0.424
O 0.231 0.000 0.080
O 0.763 0.970 0.978
O 0.790 0.000 0.700
O 0.997 0.770 0.965
O 0.004 0.784 0.700
O 0.518 0.751 0.085
O 0.721 0.751 0.704
O 0.756 0.467 0.853
O 0.745 0.319 0.066
O 0.265 0.574 0.952
O 0.231 0.717 0.084
O 0.508 0.211 0.232
O 0.256 0.274 0.911
O 0.073 0.000 0.282
O 0.505 0.513 0.051
O 0.509 0.502 0.823
Zn has 4 or 5 O at 1.94–2.29 Å; Sb has 3 or 4 O at 1.92–2.37 Å (uncounted ones from 2.41).
Volume 16.56 Å³/atom. Energy +0.3 meV/atom.
By those neighbours, no two Zn share an anion; the Sb polyhedra share corners and edges with one another and form a three-dimensional network. All the bonds between cations and anions together form a three-dimensional network.

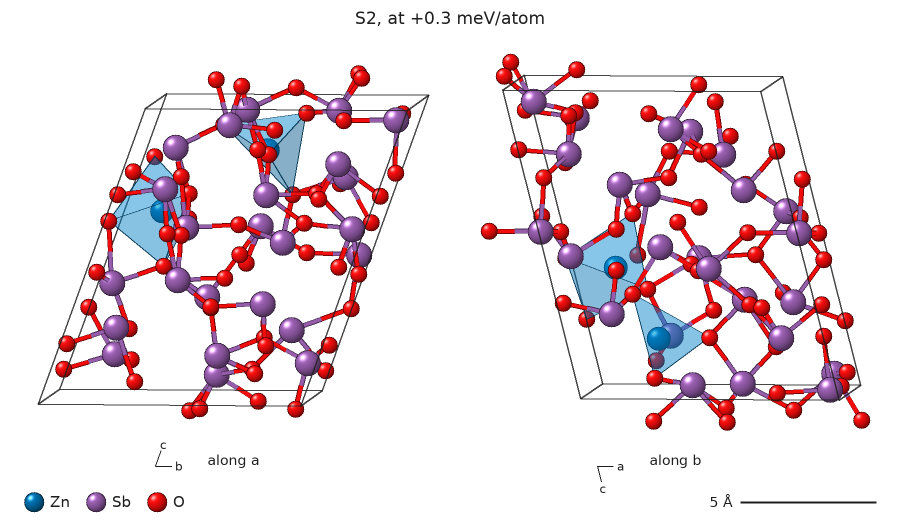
S2, at +0.3 meV/atom, seen along a (left) and along b (right), with its conventional cell outlined. Polyhedra are drawn round Zn.

S3, with 64 atoms in the cell that was calculated:
P1; a 9.616, b 9.846, c 12.266, α 67.7, β 75.4, γ 83.4
Zn 0.178 0.798 0.212
Zn 0.306 0.506 0.284
Sb 0.992 0.979 0.468
Sb 0.605 0.917 0.110
Sb 0.092 0.600 0.508
Sb 0.920 0.348 0.434
Sb 0.379 0.089 0.902
Sb 0.163 0.157 0.688
Sb 0.820 0.780 0.322
Sb 0.801 0.182 0.732
Sb 0.566 0.371 0.471
Sb 0.449 0.745 0.459
Sb 0.676 0.595 0.666
Sb 0.985 0.955 0.986
Sb 0.627 0.963 0.627
Sb 0.076 0.565 0.061
Sb 0.931 0.350 0.917
Sb 0.365 0.142 0.375
Sb 0.173 0.158 0.168
Sb 0.838 0.704 0.842
Sb 0.805 0.175 0.222
Sb 0.201 0.792 0.710
Sb 0.533 0.313 0.038
Sb 0.405 0.679 0.979
Sb 0.669 0.571 0.174
Sb 0.346 0.425 0.771
O 0.736 0.308 0.566
O 0.981 0.247 0.602
O 0.242 0.022 0.842
O 0.209 0.005 0.617
O 0.774 0.995 0.480
O 0.760 0.988 0.219
O 0.992 0.790 0.449
O 0.983 0.783 0.195
O 0.535 0.761 0.584
O 0.690 0.742 0.225
O 0.744 0.464 0.352
O 0.970 0.538 0.425
O 0.242 0.659 0.360
O 0.254 0.750 0.556
O 0.452 0.255 0.738
O 0.238 0.310 0.366
O 0.985 0.059 0.802
O 0.486 0.529 0.534
O 0.502 0.492 0.303
O 0.741 0.287 0.039
O 0.980 0.234 0.086
O 0.239 0.036 0.332
O 0.235 0.998 0.110
O 0.779 0.944 0.985
O 0.759 0.006 0.713
O 0.042 0.769 0.956
O 0.003 0.769 0.703
O 0.543 0.745 0.084
O 0.695 0.761 0.718
O 0.807 0.520 0.816
O 0.985 0.527 0.936
O 0.267 0.546 0.962
O 0.257 0.650 0.130
O 0.497 0.216 0.212
O 0.273 0.263 0.929
O 0.987 0.068 0.290
O 0.524 0.506 0.049
O 0.516 0.495 0.799
Zn has 4 O at 1.91–2.05 Å; Sb has 3 or 4 O at 1.90–2.36 Å (uncounted ones from 2.45).
Volume 16.25 Å³/atom. Energy +1.9 meV/atom.
By those neighbours, the Zn polyhedra share edges with one another and form isolated groups; the Sb polyhedra share corners and edges with one another and form a three-dimensional network. All the bonds between cations and anions together form a three-dimensional network.

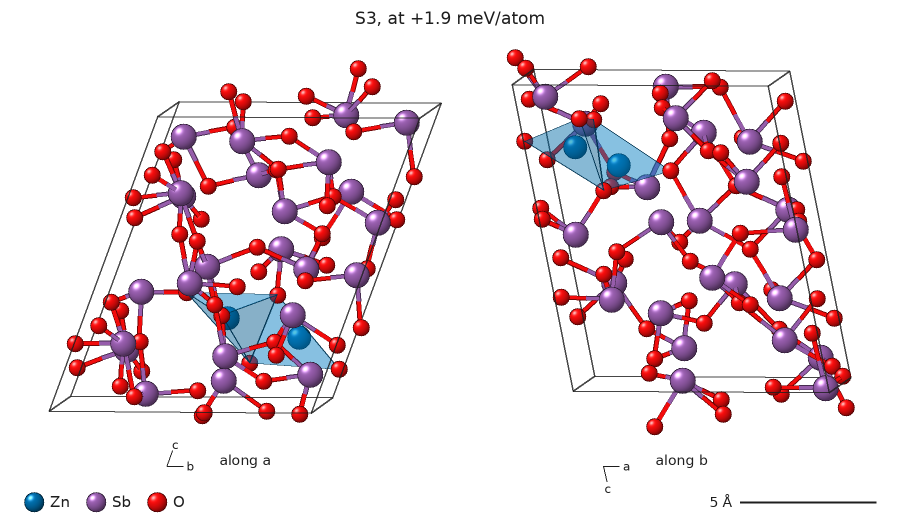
S3, at +1.9 meV/atom, seen along a (left) and along b (right), with its conventional cell outlined. Polyhedra are drawn round Zn.

S4, with 64 atoms in the cell that was calculated:
P1; a 9.743, b 9.879, c 12.781, α 67.6, β 71.3, γ 78.9
Zn 0.195 0.139 0.607
Zn 0.330 0.458 0.812
Sb 0.982 0.961 0.463
Sb 0.593 0.904 0.110
Sb 0.059 0.558 0.555
Sb 0.936 0.343 0.435
Sb 0.358 0.126 0.831
Sb 0.789 0.714 0.346
Sb 0.823 0.179 0.729
Sb 0.164 0.787 0.199
Sb 0.538 0.340 0.557
Sb 0.398 0.715 0.518
Sb 0.677 0.585 0.706
Sb 0.327 0.441 0.338
Sb 0.970 0.959 0.966
Sb 0.579 0.963 0.556
Sb 0.043 0.566 0.054
Sb 0.895 0.374 0.921
Sb 0.375 0.092 0.337
Sb 0.179 0.175 0.104
Sb 0.779 0.819 0.804
Sb 0.826 0.117 0.233
Sb 0.146 0.795 0.739
Sb 0.529 0.334 0.057
Sb 0.385 0.678 0.935
Sb 0.711 0.483 0.222
O 0.748 0.316 0.558
O 0.997 0.235 0.593
O 0.230 0.162 0.738
O 0.235 0.940 0.593
O 0.783 0.953 0.459
O 0.491 0.049 0.179
O 0.058 0.766 0.455
O 0.956 0.802 0.211
O 0.526 0.765 0.590
O 0.661 0.761 0.240
O 0.808 0.516 0.329
O 0.985 0.528 0.437
O 0.261 0.507 0.484
O 0.259 0.627 0.678
O 0.465 0.308 0.730
O 0.310 0.236 0.443
O 0.953 0.006 0.805
O 0.539 0.544 0.531
O 0.523 0.465 0.338
O 0.726 0.331 0.069
O 0.981 0.221 0.088
O 0.541 0.011 0.398
O 0.213 0.984 0.084
O 0.763 0.018 0.023
O 0.746 0.029 0.703
O 0.942 0.758 0.992
O 0.971 0.787 0.696
O 0.780 0.277 0.298
O 0.682 0.789 0.699
O 0.764 0.534 0.841
O 0.983 0.522 0.935
O 0.240 0.551 0.946
O 0.199 0.709 0.071
O 0.448 0.287 0.229
O 0.253 0.259 0.922
O 0.015 0.046 0.287
O 0.476 0.540 0.053
O 0.490 0.548 0.821
Zn has 4 or 5 O at 1.92–2.14 Å; Sb has 3 or 4 O at 1.89–2.34 Å (uncounted ones from 2.36).
Volume 16.79 Å³/atom. Energy +2.4 meV/atom.
By those neighbours, no two Zn share an anion; the Sb polyhedra share corners and edges with one another and form a three-dimensional network. All the bonds between cations and anions together form a three-dimensional network.

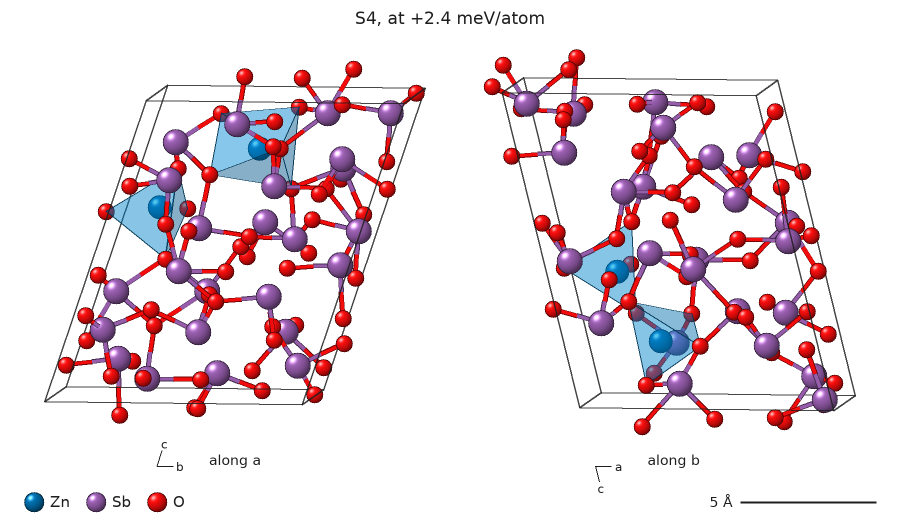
S4, at +2.4 meV/atom, seen along a (left) and along b (right), with its conventional cell outlined. Polyhedra are drawn round Zn.

S5, with 64 atoms in the cell that was calculated:
P1; a 9.667, b 9.860, c 12.440, α 68.2, β 73.3, γ 84.8
Zn 0.178 0.162 0.609
Zn 0.300 0.484 0.831
Sb 0.994 0.959 0.465
Sb 0.606 0.936 0.132
Sb 0.041 0.549 0.566
Sb 0.916 0.350 0.425
Sb 0.322 0.132 0.838
Sb 0.812 0.697 0.343
Sb 0.831 0.176 0.728
Sb 0.176 0.807 0.221
Sb 0.523 0.295 0.576
Sb 0.385 0.659 0.513
Sb 0.666 0.584 0.672
Sb 0.344 0.397 0.271
Sb 0.971 0.968 0.970
Sb 0.605 0.941 0.573
Sb 0.065 0.579 0.058
Sb 0.922 0.356 0.928
Sb 0.361 0.058 0.387
Sb 0.168 0.172 0.131
Sb 0.809 0.800 0.806
Sb 0.773 0.172 0.227
Sb 0.183 0.807 0.735
Sb 0.573 0.370 0.969
Sb 0.416 0.710 0.971
Sb 0.655 0.591 0.154
O 0.745 0.301 0.567
O 0.999 0.256 0.584
O 0.288 0.242 0.681
O 0.258 0.971 0.586
O 0.795 0.963 0.456
O 0.748 0.002 0.196
O 0.033 0.759 0.472
O 0.983 0.778 0.207
O 0.547 0.745 0.586
O 0.675 0.743 0.227
O 0.800 0.507 0.326
O 0.985 0.532 0.430
O 0.246 0.534 0.496
O 0.259 0.636 0.680
O 0.519 0.212 0.750
O 0.291 0.233 0.432
O 0.002 0.042 0.792
O 0.504 0.495 0.579
O 0.506 0.477 0.295
O 0.976 0.217 0.102
O 0.009 0.520 0.934
O 0.547 0.031 0.417
O 0.228 0.001 0.088
O 0.761 0.965 0.984
O 0.785 0.004 0.702
O 0.996 0.769 0.968
O 0.001 0.787 0.702
O 0.525 0.752 0.087
O 0.720 0.759 0.697
O 0.757 0.473 0.858
O 0.739 0.310 0.069
O 0.262 0.579 0.953
O 0.235 0.716 0.092
O 0.450 0.234 0.229
O 0.250 0.276 0.914
O 0.059 0.013 0.287
O 0.502 0.515 0.049
O 0.506 0.514 0.818
Zn has 4 O at 1.94–2.06 Å; Sb has 3 or 4 O at 1.91–2.33 Å (uncounted ones from 2.34).
Volume 16.48 Å³/atom. Energy +2.7 meV/atom.
By those neighbours, no two Zn share an anion; the Sb polyhedra share corners and edges with one another and form a three-dimensional network. All the bonds between cations and anions together form a three-dimensional network.

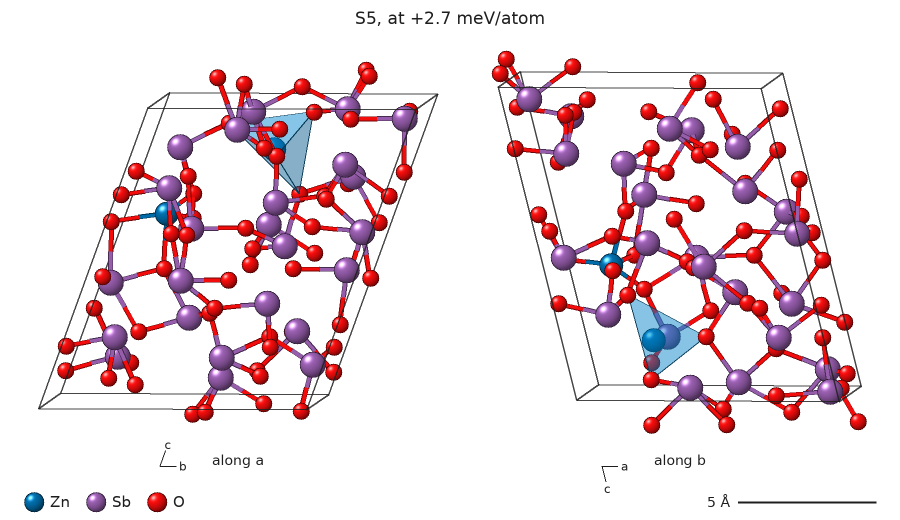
S5, at +2.7 meV/atom, seen along a (left) and along b (right), with its conventional cell outlined. Polyhedra are drawn round Zn where four to nine neighbours enclose it.

S6, with 64 atoms in the cell that was calculated:
P1; a 9.472, b 9.663, c 12.294, α 73.2, β 75.7, γ 86.1
Zn 0.193 0.154 0.627
Zn 0.525 0.308 0.563
Sb 0.047 0.978 0.471
Sb 0.043 0.646 0.091
Sb 0.435 0.044 0.353
Sb 0.639 0.918 0.101
Sb 0.897 0.356 0.422
Sb 0.839 0.165 0.227
Sb 0.290 0.804 0.193
Sb 0.856 0.814 0.319
Sb 0.227 0.179 0.112
Sb 0.663 0.536 0.213
Sb 0.317 0.377 0.361
Sb 0.397 0.666 0.480
Sb 0.599 0.338 0.975
Sb 0.027 0.036 0.931
Sb 0.045 0.574 0.565
Sb 0.410 0.058 0.825
Sb 0.643 0.932 0.595
Sb 0.928 0.399 0.936
Sb 0.822 0.195 0.716
Sb 0.193 0.804 0.718
Sb 0.810 0.825 0.820
Sb 0.641 0.581 0.653
Sb 0.304 0.413 0.810
Sb 0.402 0.644 0.948
O 0.702 0.740 0.208
O 0.768 0.987 0.207
O 0.951 0.532 0.448
O 0.019 0.223 0.102
O 0.046 0.777 0.464
O 0.013 0.770 0.200
O 0.227 0.042 0.348
O 0.234 0.985 0.091
O 0.240 0.531 0.475
O 0.250 0.675 0.093
O 0.486 0.793 0.089
O 0.472 0.989 0.203
O 0.463 0.250 0.278
O 0.363 0.256 0.507
O 0.747 0.470 0.347
O 0.764 0.284 0.064
O 0.959 0.999 0.312
O 0.469 0.526 0.316
O 0.501 0.489 0.043
O 0.699 0.757 0.712
O 0.746 0.005 0.708
O 0.986 0.255 0.853
O 0.006 0.240 0.598
O 0.036 0.798 0.954
O 0.987 0.769 0.724
O 0.208 0.066 0.798
O 0.196 0.970 0.581
O 0.245 0.523 0.945
O 0.238 0.673 0.618
O 0.533 0.757 0.585
O 0.462 0.999 0.677
O 0.449 0.258 0.736
O 0.291 0.234 0.940
O 0.757 0.464 0.865
O 0.736 0.272 0.558
O 0.924 0.014 0.815
O 0.494 0.501 0.806
O 0.498 0.509 0.569
Zn has 4 O at 1.97–2.07 Å; Sb has 3 or 4 O at 1.90–2.30 Å (uncounted ones from 2.40).
Volume 16.31 Å³/atom. Energy +2.8 meV/atom.
By those neighbours, the Zn polyhedra share corners with one another and form isolated groups; the Sb polyhedra share corners and edges with one another and form a three-dimensional network. All the bonds between cations and anions together form a three-dimensional network.

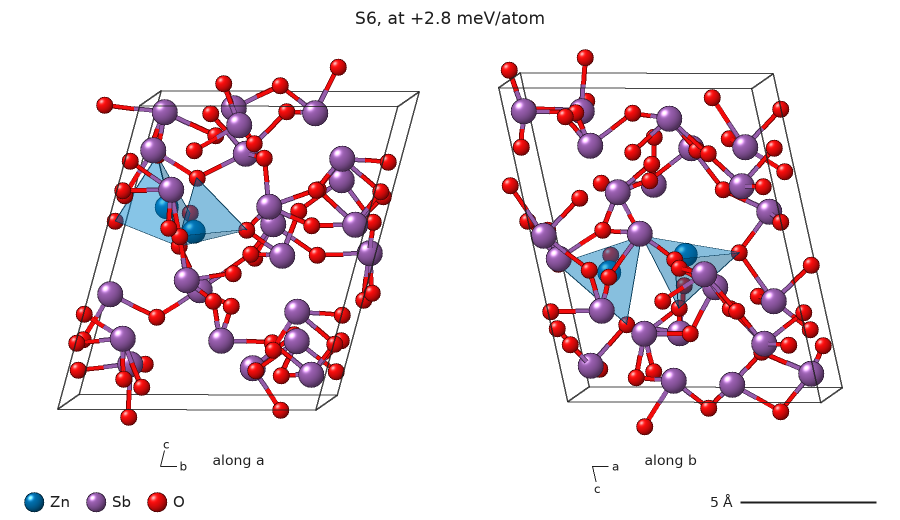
S6, at +2.8 meV/atom, seen along a (left) and along b (right), with its conventional cell outlined. Polyhedra are drawn round Zn.

S7, with 64 atoms in the cell that was calculated:
P1; a 9.772, b 9.809, c 12.603, α 70.3, β 68.2, γ 80.1
Zn 0.215 0.875 0.265
Zn 0.551 0.677 0.185
Sb 0.049 0.023 0.511
Sb 0.095 0.397 0.906
Sb 0.440 0.953 0.448
Sb 0.652 0.079 0.574
Sb 0.902 0.627 0.120
Sb 0.848 0.814 0.367
Sb 0.280 0.214 0.662
Sb 0.815 0.188 0.266
Sb 0.214 0.832 0.795
Sb 0.672 0.473 0.442
Sb 0.300 0.611 0.466
Sb 0.416 0.328 0.299
Sb 0.563 0.679 0.673
Sb 0.015 0.992 0.055
Sb 0.042 0.424 0.431
Sb 0.400 0.957 0.966
Sb 0.620 0.100 0.085
Sb 0.921 0.610 0.664
Sb 0.820 0.833 0.870
Sb 0.200 0.219 0.190
Sb 0.882 0.173 0.764
Sb 0.676 0.465 0.948
Sb 0.330 0.608 0.066
Sb 0.518 0.298 0.781
O 0.698 0.264 0.440
O 0.758 0.012 0.416
O 0.962 0.772 0.164
O 0.040 0.775 0.383
O 0.060 0.217 0.521
O 0.947 0.464 0.829
O 0.230 0.941 0.547
O 0.205 0.036 0.789
O 0.240 0.479 0.403
O 0.241 0.312 0.787
O 0.484 0.208 0.669
O 0.465 0.036 0.565
O 0.497 0.754 0.522
O 0.383 0.749 0.307
O 0.718 0.561 0.266
O 0.771 0.711 0.564
O 0.925 0.008 0.219
O 0.470 0.473 0.454
O 0.527 0.491 0.667
O 0.676 0.269 0.937
O 0.755 0.019 0.905
O 0.981 0.452 0.594
O 0.008 0.788 0.904
O 0.002 0.225 0.026
O 0.982 0.249 0.280
O 0.204 0.955 0.093
O 0.206 0.045 0.321
O 0.724 0.239 0.694
O 0.219 0.341 0.281
O 0.472 0.233 0.166
O 0.456 0.024 0.077
O 0.457 0.761 0.047
O 0.284 0.790 0.930
O 0.718 0.546 0.771
O 0.746 0.743 0.059
O 0.945 0.992 0.708
O 0.469 0.521 0.947
O 0.474 0.508 0.175
Zn has 4 or 5 O at 1.95–2.20 Å; Sb has 3 or 4 O at 1.92–2.32 Å (uncounted ones from 2.36).
Volume 16.48 Å³/atom. Energy +3.0 meV/atom.
By those neighbours, the Zn polyhedra share corners with one another and form isolated groups; the Sb polyhedra share corners and edges with one another and form a three-dimensional network. All the bonds between cations and anions together form a three-dimensional network.

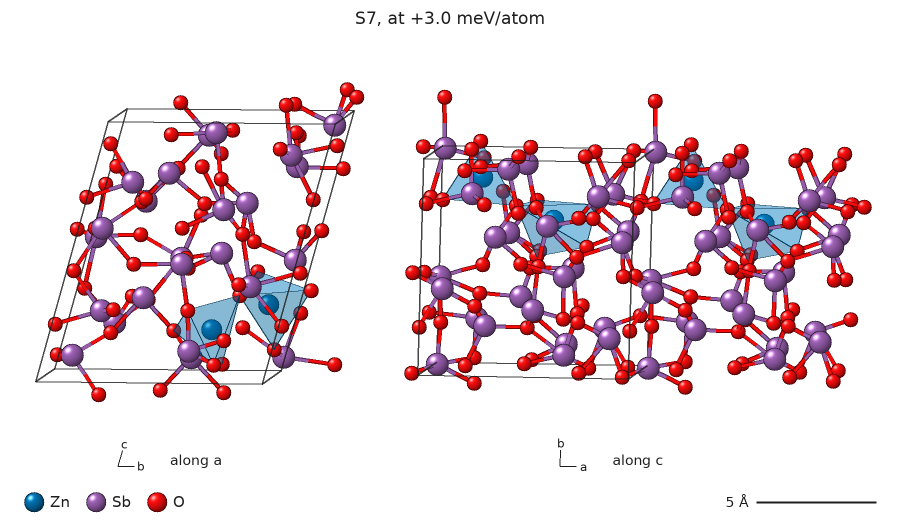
S7, at +3.0 meV/atom, seen along a (left) and along c (right), with its conventional cell outlined. Polyhedra are drawn round Zn.

S8, with 64 atoms in the cell that was calculated:
P1; a 9.429, b 9.726, c 12.284, α 72.0, β 75.3, γ 86.2
Zn 0.196 0.154 0.627
Zn 0.543 0.324 0.542
Sb 0.050 0.984 0.469
Sb 0.058 0.634 0.087
Sb 0.441 0.052 0.350
Sb 0.644 0.922 0.104
Sb 0.899 0.361 0.424
Sb 0.846 0.169 0.225
Sb 0.284 0.812 0.196
Sb 0.867 0.817 0.319
Sb 0.231 0.187 0.104
Sb 0.663 0.542 0.218
Sb 0.316 0.380 0.360
Sb 0.396 0.669 0.479
Sb 0.596 0.337 0.982
Sb 0.027 0.026 0.937
Sb 0.042 0.578 0.567
Sb 0.414 0.052 0.825
Sb 0.646 0.933 0.595
Sb 0.931 0.399 0.927
Sb 0.825 0.192 0.720
Sb 0.195 0.803 0.721
Sb 0.811 0.822 0.826
Sb 0.642 0.586 0.661
Sb 0.319 0.401 0.781
Sb 0.398 0.648 0.954
O 0.700 0.742 0.218
O 0.777 0.992 0.207
O 0.942 0.537 0.453
O 0.023 0.230 0.093
O 0.045 0.782 0.465
O 0.023 0.772 0.201
O 0.233 0.049 0.348
O 0.238 0.993 0.085
O 0.236 0.537 0.476
O 0.256 0.678 0.103
O 0.487 0.803 0.093
O 0.482 0.006 0.199
O 0.466 0.260 0.276
O 0.367 0.262 0.506
O 0.721 0.453 0.366
O 0.765 0.291 0.064
O 0.971 0.007 0.309
O 0.463 0.535 0.314
O 0.500 0.490 0.046
O 0.698 0.755 0.716
O 0.744 0.001 0.714
O 0.983 0.251 0.852
O 0.009 0.241 0.599
O 0.040 0.798 0.956
O 0.987 0.767 0.728
O 0.211 0.065 0.801
O 0.198 0.972 0.583
O 0.219 0.544 0.970
O 0.236 0.676 0.618
O 0.538 0.759 0.583
O 0.461 0.990 0.681
O 0.455 0.254 0.725
O 0.301 0.243 0.931
O 0.752 0.461 0.861
O 0.742 0.266 0.561
O 0.928 0.009 0.816
O 0.480 0.504 0.807
O 0.484 0.507 0.580
Zn has 4 O at 1.97–2.10 Å; Sb has 3 or 4 O at 1.92–2.36 Å (uncounted ones from 2.42).
Volume 16.20 Å³/atom. Energy +3.3 meV/atom.
By those neighbours, the Zn polyhedra share corners with one another and form isolated groups; the Sb polyhedra share corners and edges with one another and form a three-dimensional network. All the bonds between cations and anions together form a three-dimensional network.

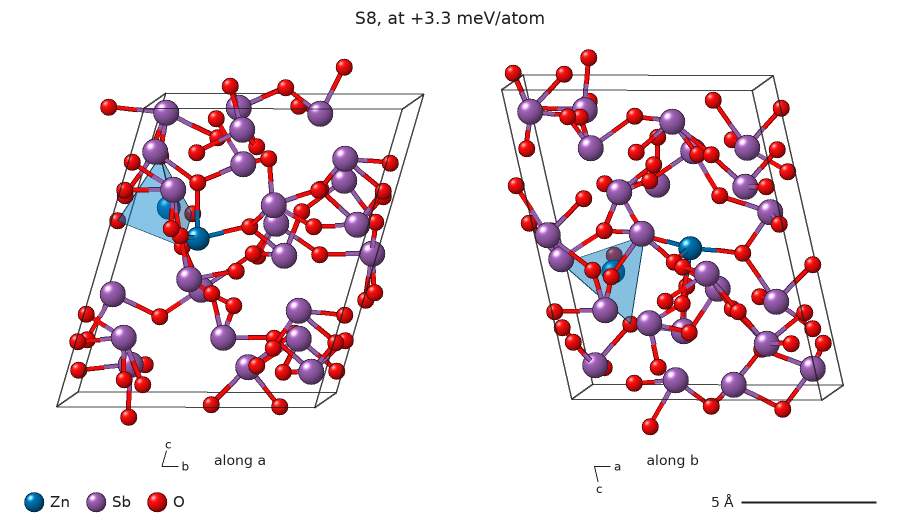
S8, at +3.3 meV/atom, seen along a (left) and along b (right), with its conventional cell outlined. Polyhedra are drawn round Zn where four to nine neighbours enclose it.

S9, with 64 atoms in the cell that was calculated:
P1; a 9.845, b 10.054, c 12.151, α 69.5, β 69.0, γ 83.1
Zn 0.795 0.851 0.801
Zn 0.495 0.662 0.971
Sb 0.970 0.995 0.957
Sb 0.943 0.370 0.435
Sb 0.562 0.941 0.591
Sb 0.350 0.070 0.892
Sb 0.141 0.625 0.052
Sb 0.149 0.814 0.758
Sb 0.703 0.183 0.742
Sb 0.162 0.187 0.142
Sb 0.815 0.788 0.307
Sb 0.333 0.445 0.801
Sb 0.699 0.580 0.728
Sb 0.573 0.312 0.019
Sb 0.465 0.710 0.470
Sb 0.943 0.006 0.492
Sb 0.942 0.357 0.936
Sb 0.598 0.908 0.073
Sb 0.351 0.088 0.376
Sb 0.105 0.598 0.570
Sb 0.169 0.837 0.264
Sb 0.717 0.154 0.254
Sb 0.165 0.190 0.637
Sb 0.335 0.484 0.289
Sb 0.721 0.565 0.165
Sb 0.592 0.365 0.474
O 0.248 0.017 0.091
O 0.531 0.992 0.924
O 0.039 0.766 0.949
O 0.981 0.768 0.734
O 0.972 0.209 0.861
O 0.995 0.222 0.090
O 0.767 0.944 0.480
O 0.766 0.029 0.671
O 0.748 0.444 0.871
O 0.744 0.336 0.565
O 0.300 0.256 0.935
O 0.501 0.206 0.736
O 0.521 0.751 0.596
O 0.645 0.731 0.802
O 0.209 0.537 0.918
O 0.258 0.709 0.569
O 0.057 0.006 0.298
O 0.508 0.486 0.823
O 0.513 0.515 0.546
O 0.246 0.037 0.565
O 0.528 0.025 0.427
O 0.035 0.741 0.449
O 0.023 0.785 0.209
O 0.931 0.207 0.389
O 0.997 0.240 0.585
O 0.790 0.948 0.935
O 0.773 0.981 0.211
O 0.768 0.468 0.338
O 0.756 0.271 0.066
O 0.306 0.281 0.389
O 0.527 0.181 0.219
O 0.597 0.717 0.067
O 0.757 0.743 0.184
O 0.255 0.517 0.454
O 0.305 0.743 0.000
O 0.067 0.007 0.777
O 0.528 0.502 0.301
O 0.491 0.463 0.085
Zn has 4 O at 1.91–2.16 Å; Sb has 3 or 4 O at 1.91–2.34 Å (uncounted ones from 2.36).
Volume 16.43 Å³/atom. Energy +3.6 meV/atom.
By those neighbours, the Zn polyhedra share corners with one another and form isolated groups; the Sb polyhedra share corners and edges with one another and form a three-dimensional network. All the bonds between cations and anions together form a three-dimensional network.

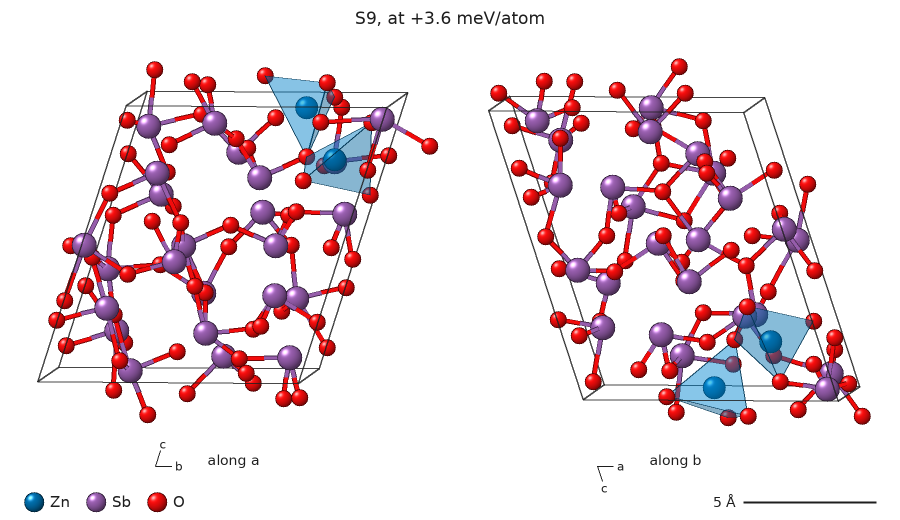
S9, at +3.6 meV/atom, seen along a (left) and along b (right), with its conventional cell outlined. Polyhedra are drawn round Zn.

S10, with 64 atoms in the cell that was calculated:
P1; a 9.779, b 9.795, c 12.666, α 68.1, β 71.3, γ 81.3
Zn 0.185 0.152 0.610
Zn 0.321 0.465 0.809
Sb 0.985 0.973 0.464
Sb 0.594 0.909 0.108
Sb 0.050 0.571 0.551
Sb 0.928 0.352 0.434
Sb 0.333 0.108 0.840
Sb 0.797 0.725 0.340
Sb 0.827 0.181 0.727
Sb 0.174 0.791 0.199
Sb 0.530 0.286 0.585
Sb 0.408 0.666 0.525
Sb 0.678 0.567 0.708
Sb 0.328 0.443 0.336
Sb 0.975 0.974 0.962
Sb 0.585 0.943 0.562
Sb 0.042 0.580 0.051
Sb 0.896 0.376 0.920
Sb 0.378 0.089 0.347
Sb 0.178 0.188 0.107
Sb 0.791 0.807 0.800
Sb 0.825 0.123 0.235
Sb 0.158 0.805 0.735
Sb 0.532 0.326 0.060
Sb 0.396 0.673 0.936
Sb 0.703 0.486 0.227
O 0.748 0.312 0.566
O 0.001 0.260 0.588
O 0.289 0.217 0.691
O 0.242 0.957 0.588
O 0.787 0.962 0.456
O 0.510 0.055 0.179
O 0.058 0.782 0.448
O 0.968 0.805 0.206
O 0.544 0.740 0.583
O 0.678 0.767 0.228
O 0.797 0.522 0.334
O 0.977 0.545 0.430
O 0.250 0.520 0.480
O 0.252 0.634 0.677
O 0.523 0.195 0.756
O 0.307 0.239 0.442
O 0.991 0.036 0.791
O 0.476 0.473 0.614
O 0.516 0.476 0.347
O 0.730 0.325 0.070
O 0.985 0.232 0.086
O 0.545 0.014 0.403
O 0.219 0.995 0.092
O 0.767 0.021 0.004
O 0.784 0.017 0.692
O 0.957 0.772 0.978
O 0.984 0.783 0.697
O 0.772 0.282 0.300
O 0.701 0.773 0.692
O 0.762 0.526 0.844
O 0.979 0.532 0.934
O 0.238 0.555 0.946
O 0.210 0.719 0.066
O 0.456 0.288 0.233
O 0.260 0.263 0.914
O 0.017 0.069 0.285
O 0.477 0.534 0.057
O 0.489 0.538 0.824
Zn has 4 O at 1.96–2.12 Å; Sb has 3 or 4 O at 1.91–2.33 Å (uncounted ones from 2.36).
Volume 16.65 Å³/atom. Energy +3.6 meV/atom.
By those neighbours, no two Zn share an anion; the Sb polyhedra share corners and edges with one another and form a three-dimensional network. All the bonds between cations and anions together form a three-dimensional network.

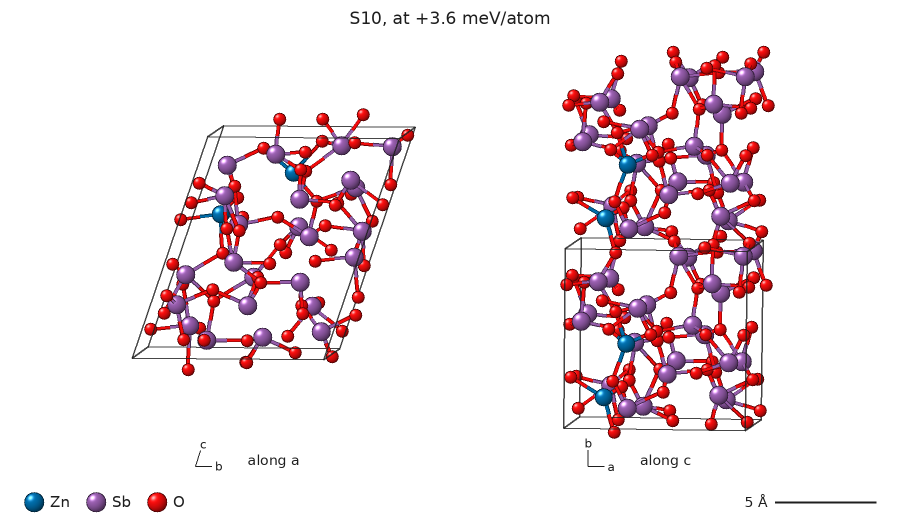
S10, at +3.6 meV/atom, seen along a (left) and along c (right), with its conventional cell outlined.

S11, with 64 atoms in the cell that was calculated:
P1; a 9.623, b 9.811, c 12.545, α 68.4, β 74.9, γ 84.7
Zn 0.184 0.174 0.585
Zn 0.308 0.490 0.817
Sb 0.999 0.974 0.462
Sb 0.583 0.923 0.117
Sb 0.044 0.570 0.555
Sb 0.911 0.359 0.424
Sb 0.322 0.136 0.833
Sb 0.805 0.782 0.324
Sb 0.821 0.179 0.719
Sb 0.183 0.783 0.217
Sb 0.516 0.294 0.574
Sb 0.396 0.666 0.512
Sb 0.671 0.569 0.684
Sb 0.355 0.409 0.260
Sb 0.967 0.962 0.969
Sb 0.625 0.920 0.610
Sb 0.071 0.568 0.047
Sb 0.926 0.343 0.928
Sb 0.395 0.070 0.382
Sb 0.173 0.154 0.167
Sb 0.833 0.809 0.813
Sb 0.808 0.176 0.221
Sb 0.194 0.824 0.722
Sb 0.572 0.364 0.975
Sb 0.421 0.710 0.967
Sb 0.692 0.554 0.204
O 0.743 0.301 0.565
O 0.993 0.247 0.586
O 0.290 0.229 0.673
O 0.249 0.979 0.568
O 0.783 0.966 0.471
O 0.755 0.988 0.222
O 0.029 0.778 0.453
O 0.982 0.791 0.201
O 0.560 0.741 0.589
O 0.673 0.751 0.225
O 0.777 0.511 0.339
O 0.992 0.532 0.427
O 0.248 0.551 0.493
O 0.269 0.652 0.671
O 0.522 0.204 0.744
O 0.300 0.244 0.419
O 0.971 0.007 0.799
O 0.495 0.488 0.590
O 0.506 0.480 0.306
O 0.745 0.288 0.063
O 0.990 0.224 0.092
O 0.240 0.022 0.329
O 0.220 0.990 0.112
O 0.755 0.965 0.989
O 0.770 0.999 0.699
O 0.991 0.761 0.973
O 0.008 0.788 0.699
O 0.509 0.770 0.080
O 0.723 0.750 0.710
O 0.753 0.461 0.859
O 0.993 0.521 0.931
O 0.260 0.586 0.938
O 0.233 0.718 0.079
O 0.461 0.244 0.225
O 0.251 0.290 0.890
O 0.993 0.059 0.290
O 0.497 0.514 0.051
O 0.507 0.514 0.819
Zn has 4 O at 1.90–2.03 Å; Sb has 3 or 4 O at 1.90–2.28 Å (uncounted ones from 2.34).
Volume 16.61 Å³/atom. Energy +3.8 meV/atom.
By those neighbours, no two Zn share an anion; the Sb polyhedra share corners and edges with one another and form a three-dimensional network. All the bonds between cations and anions together form a three-dimensional network.

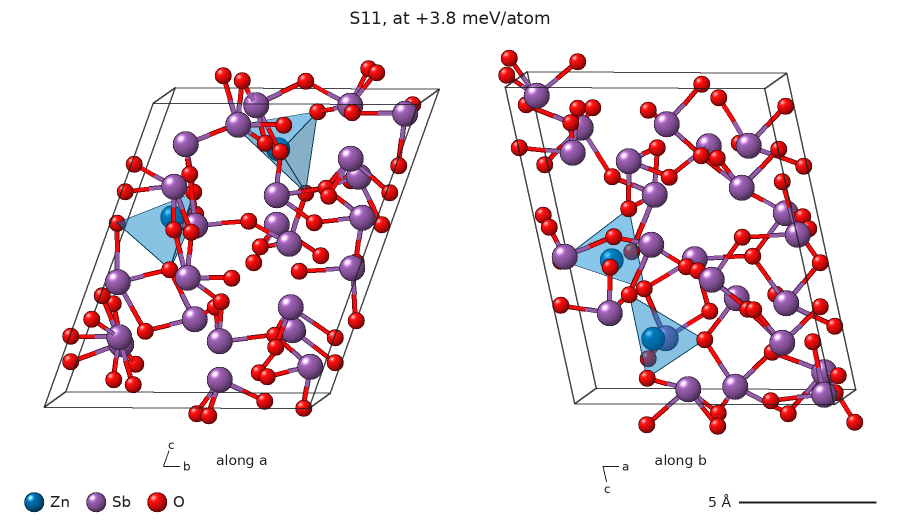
S11, at +3.8 meV/atom, seen along a (left) and along b (right), with its conventional cell outlined. Polyhedra are drawn round Zn.

S12, with 64 atoms in the cell that was calculated:
P1; a 9.661, b 9.720, c 11.994, α 70.9, β 73.8, γ 84.1
Zn 0.175 0.131 0.618
Zn 0.318 0.440 0.808
Sb 0.043 0.950 0.478
Sb 0.070 0.625 0.092
Sb 0.406 0.055 0.365
Sb 0.634 0.922 0.105
Sb 0.917 0.338 0.431
Sb 0.832 0.146 0.245
Sb 0.300 0.814 0.193
Sb 0.848 0.794 0.322
Sb 0.219 0.190 0.092
Sb 0.683 0.543 0.204
Sb 0.326 0.394 0.307
Sb 0.380 0.657 0.498
Sb 0.587 0.337 0.996
Sb 0.026 0.014 0.940
Sb 0.051 0.542 0.572
Sb 0.391 0.086 0.819
Sb 0.640 0.929 0.595
Sb 0.922 0.382 0.938
Sb 0.812 0.175 0.743
Sb 0.188 0.781 0.743
Sb 0.811 0.809 0.830
Sb 0.656 0.580 0.670
Sb 0.411 0.656 0.939
Sb 0.547 0.319 0.527
O 0.691 0.738 0.223
O 0.759 0.979 0.220
O 0.976 0.517 0.442
O 0.006 0.211 0.107
O 0.083 0.749 0.476
O 0.005 0.765 0.195
O 0.212 0.036 0.344
O 0.239 0.992 0.082
O 0.254 0.502 0.494
O 0.260 0.695 0.088
O 0.495 0.798 0.084
O 0.460 0.974 0.212
O 0.454 0.249 0.239
O 0.304 0.221 0.456
O 0.762 0.453 0.345
O 0.754 0.285 0.081
O 0.953 0.972 0.324
O 0.487 0.501 0.313
O 0.495 0.499 0.055
O 0.713 0.750 0.714
O 0.746 0.994 0.715
O 0.953 0.231 0.861
O 0.988 0.231 0.606
O 0.034 0.783 0.955
O 0.991 0.742 0.739
O 0.200 0.062 0.792
O 0.196 0.936 0.584
O 0.241 0.548 0.951
O 0.257 0.607 0.674
O 0.537 0.751 0.597
O 0.463 0.008 0.673
O 0.433 0.281 0.702
O 0.254 0.247 0.914
O 0.750 0.458 0.871
O 0.739 0.285 0.568
O 0.925 0.995 0.821
O 0.500 0.505 0.819
O 0.533 0.518 0.539
Zn has 4 O at 1.94–2.21 Å; Sb has 3 or 4 O at 1.90–2.33 Å (uncounted ones from 2.37).
Volume 15.96 Å³/atom. Energy +4.0 meV/atom.
By those neighbours, no two Zn share an anion; the Sb polyhedra share corners and edges with one another and form a three-dimensional network. All the bonds between cations and anions together form a three-dimensional network.

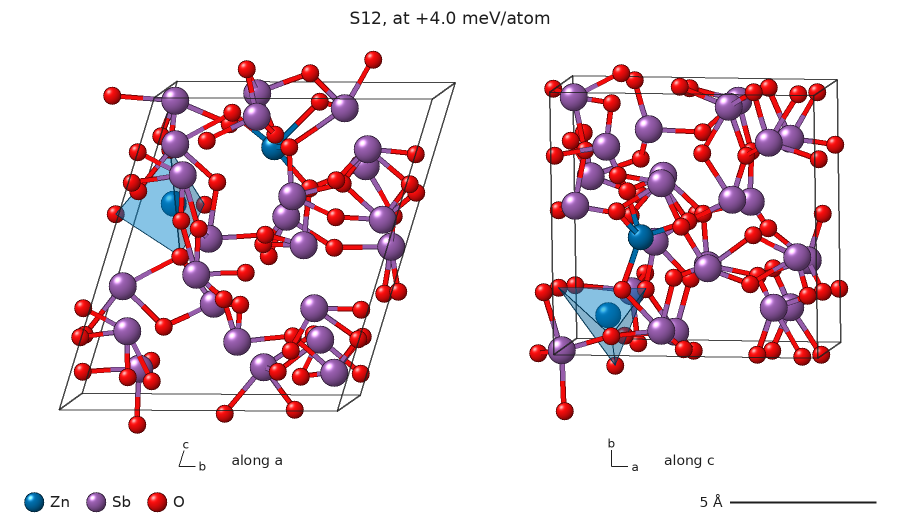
S12, at +4.0 meV/atom, seen along a (left) and along c (right), with its conventional cell outlined. Polyhedra are drawn round Zn where four to nine neighbours enclose it.

S13, with 64 atoms in the cell that was calculated:
P1; a 9.782, b 9.823, c 12.316, α 72.9, β 69.2, γ 85.1
Zn 0.836 0.859 0.387
Zn 0.528 0.689 0.201
Sb 0.017 0.969 0.557
Sb 0.056 0.400 0.863
Sb 0.426 0.959 0.454
Sb 0.638 0.107 0.582
Sb 0.883 0.693 0.165
Sb 0.283 0.186 0.668
Sb 0.822 0.197 0.281
Sb 0.197 0.817 0.811
Sb 0.708 0.500 0.427
Sb 0.325 0.584 0.488
Sb 0.425 0.343 0.318
Sb 0.544 0.710 0.674
Sb 0.017 0.043 0.044
Sb 0.049 0.357 0.393
Sb 0.405 0.952 0.950
Sb 0.642 0.114 0.072
Sb 0.906 0.623 0.618
Sb 0.808 0.850 0.886
Sb 0.286 0.181 0.164
Sb 0.858 0.200 0.737
Sb 0.183 0.826 0.278
Sb 0.674 0.493 0.948
Sb 0.319 0.602 0.074
Sb 0.393 0.377 0.840
O 0.692 0.280 0.441
O 0.728 0.028 0.421
O 0.774 0.727 0.322
O 0.021 0.781 0.432
O 0.010 0.221 0.551
O 0.009 0.248 0.785
O 0.218 0.946 0.561
O 0.223 0.016 0.809
O 0.260 0.453 0.421
O 0.247 0.325 0.773
O 0.479 0.215 0.677
O 0.457 0.028 0.580
O 0.475 0.765 0.530
O 0.351 0.744 0.338
O 0.805 0.498 0.255
O 0.748 0.724 0.561
O 0.946 0.020 0.221
O 0.524 0.540 0.393
O 0.493 0.518 0.686
O 0.757 0.040 0.915
O 0.461 0.053 0.062
O 0.963 0.767 0.673
O 0.991 0.796 0.918
O 0.020 0.250 0.015
O 0.990 0.226 0.319
O 0.219 0.018 0.046
O 0.233 0.004 0.295
O 0.218 0.492 0.897
O 0.240 0.280 0.311
O 0.478 0.224 0.176
O 0.683 0.295 0.941
O 0.428 0.769 0.071
O 0.275 0.777 0.947
O 0.728 0.565 0.773
O 0.726 0.760 0.098
O 0.935 0.002 0.727
O 0.471 0.532 0.948
O 0.465 0.513 0.180
Zn has 4 or 5 O at 1.95–2.16 Å; Sb has 3 or 4 O at 1.91–2.30 Å (uncounted ones from 2.35).
Volume 16.51 Å³/atom. Energy +4.1 meV/atom.
By those neighbours, no two Zn share an anion; the Sb polyhedra share corners and edges with one another and form a three-dimensional network. All the bonds between cations and anions together form a three-dimensional network.

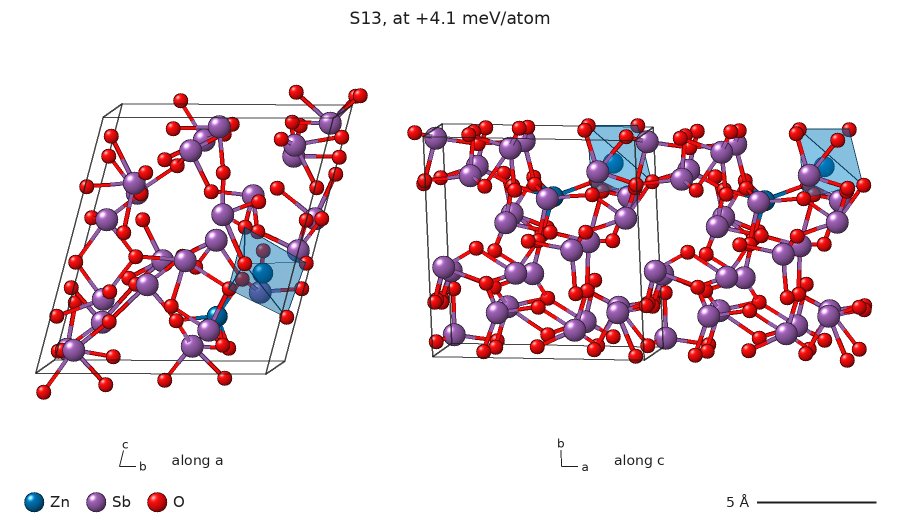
S13, at +4.1 meV/atom, seen along a (left) and along c (right), with its conventional cell outlined. Polyhedra are drawn round Zn where four to nine neighbours enclose it.

S14, with 64 atoms in the cell that was calculated:
P1; a 6.165, b 9.583, c 18.757, α 89.0, β 86.4, γ 73.2
Zn 0.112 0.169 0.594
Zn 0.194 0.490 0.657
Sb 0.078 0.973 0.991
Sb 0.987 0.928 0.813
Sb 0.784 0.547 0.529
Sb 0.813 0.352 0.961
Sb 0.596 0.144 0.656
Sb 0.678 0.707 0.915
Sb 0.467 0.178 0.893
Sb 0.124 0.819 0.591
Sb 0.830 0.311 0.760
Sb 0.572 0.685 0.705
Sb 0.223 0.565 0.829
Sb 0.594 0.948 0.486
Sb 0.466 0.930 0.312
Sb 0.249 0.591 0.037
Sb 0.345 0.334 0.453
Sb 0.911 0.098 0.189
Sb 0.377 0.173 0.075
Sb 0.181 0.691 0.416
Sb 0.944 0.147 0.420
Sb 0.649 0.808 0.096
Sb 0.286 0.304 0.260
Sb 0.093 0.696 0.221
Sb 0.718 0.565 0.332
Sb 0.701 0.472 0.155
O 0.703 0.302 0.869
O 0.551 0.244 0.988
O 0.814 0.258 0.642
O 0.264 0.965 0.615
O 0.174 0.957 0.887
O 0.703 0.998 0.882
O 0.781 0.747 0.498
O 0.300 0.758 0.499
O 0.286 0.738 0.775
O 0.946 0.743 0.853
O 0.905 0.511 0.906
O 0.582 0.528 0.001
O 0.872 0.566 0.624
O 0.370 0.644 0.633
O 0.584 0.210 0.756
O 0.321 0.286 0.624
O 0.335 0.063 0.991
O 0.594 0.495 0.749
O 0.079 0.503 0.754
O 0.213 0.301 0.364
O 0.097 0.228 0.492
O 0.161 0.041 0.119
O 0.644 0.014 0.103
O 0.669 0.959 0.381
O 0.199 0.988 0.384
O 0.293 0.782 0.015
O 0.799 0.771 0.000
O 0.770 0.736 0.264
O 0.448 0.740 0.351
O 0.435 0.505 0.399
O 0.109 0.512 0.488
O 0.373 0.554 0.135
O 0.973 0.735 0.125
O 0.031 0.229 0.245
O 0.714 0.269 0.139
O 0.864 0.020 0.498
O 0.077 0.497 0.244
O 0.584 0.487 0.255
Zn has 4 O at 1.91–2.10 Å; Sb has 3 or 4 O at 1.90–2.35 Å (uncounted ones from 2.35).
Volume 16.54 Å³/atom. Energy +4.2 meV/atom.
By those neighbours, the Zn polyhedra share corners with one another and form isolated groups; the Sb polyhedra share corners and edges with one another and form a three-dimensional network. All the bonds between cations and anions together form a three-dimensional network.

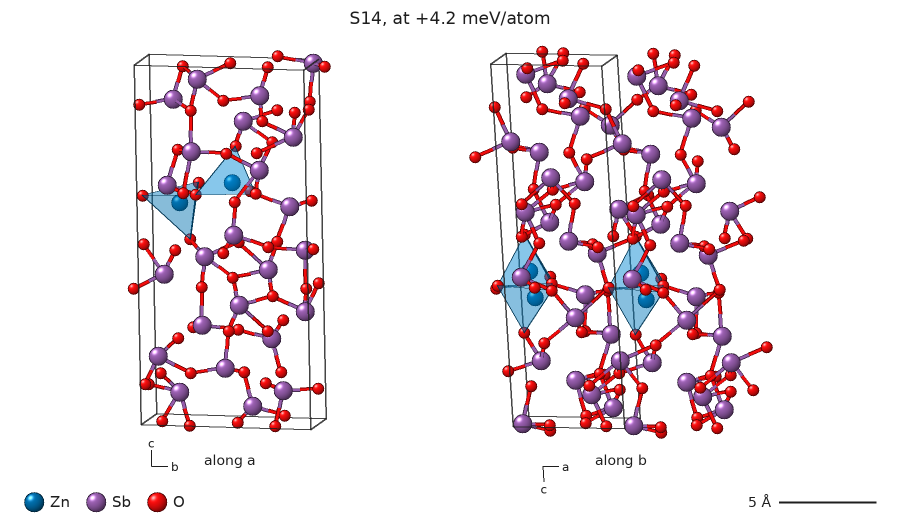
S14, at +4.2 meV/atom, seen along a (left) and along b (right), with its conventional cell outlined. Polyhedra are drawn round Zn.

S15, with 64 atoms in the cell that was calculated:
P1; a 9.767, b 9.796, c 12.336, α 69.5, β 73.7, γ 84.3
Zn 0.150 0.165 0.606
Zn 0.317 0.482 0.797
Sb 0.993 0.976 0.457
Sb 0.603 0.943 0.124
Sb 0.044 0.574 0.546
Sb 0.893 0.360 0.419
Sb 0.309 0.132 0.832
Sb 0.817 0.716 0.330
Sb 0.810 0.180 0.718
Sb 0.187 0.803 0.193
Sb 0.502 0.294 0.571
Sb 0.421 0.678 0.512
Sb 0.662 0.573 0.686
Sb 0.293 0.460 0.323
Sb 0.960 0.983 0.955
Sb 0.640 0.945 0.617
Sb 0.061 0.596 0.049
Sb 0.902 0.356 0.928
Sb 0.373 0.092 0.373
Sb 0.152 0.174 0.154
Sb 0.827 0.710 0.842
Sb 0.794 0.165 0.234
Sb 0.178 0.825 0.717
Sb 0.515 0.327 0.046
Sb 0.407 0.688 0.930
Sb 0.629 0.602 0.160
O 0.724 0.308 0.557
O 0.976 0.268 0.578
O 0.279 0.230 0.672
O 0.223 0.982 0.563
O 0.780 0.970 0.466
O 0.755 0.003 0.196
O 0.040 0.781 0.443
O 0.989 0.772 0.194
O 0.552 0.740 0.582
O 0.681 0.757 0.219
O 0.785 0.522 0.322
O 0.969 0.541 0.424
O 0.238 0.528 0.465
O 0.262 0.656 0.659
O 0.508 0.197 0.741
O 0.281 0.255 0.431
O 0.988 0.055 0.779
O 0.467 0.480 0.604
O 0.485 0.510 0.310
O 0.962 0.249 0.092
O 0.961 0.537 0.938
O 0.223 0.049 0.315
O 0.200 0.010 0.095
O 0.754 0.977 0.975
O 0.776 0.009 0.684
O 0.990 0.781 0.953
O 0.997 0.768 0.706
O 0.515 0.777 0.093
O 0.717 0.755 0.702
O 0.787 0.518 0.827
O 0.715 0.314 0.057
O 0.242 0.583 0.926
O 0.231 0.731 0.055
O 0.444 0.265 0.220
O 0.244 0.291 0.890
O 0.981 0.065 0.282
O 0.475 0.527 0.053
O 0.495 0.536 0.821
Zn has 4 or 5 O at 1.90–2.25 Å; Sb has 3 or 4 O at 1.90–2.36 Å (uncounted ones from 2.42).
Volume 16.59 Å³/atom. Energy +4.2 meV/atom.
By those neighbours, no two Zn share an anion; the Sb polyhedra share corners and edges with one another and form a three-dimensional network. All the bonds between cations and anions together form a three-dimensional network.

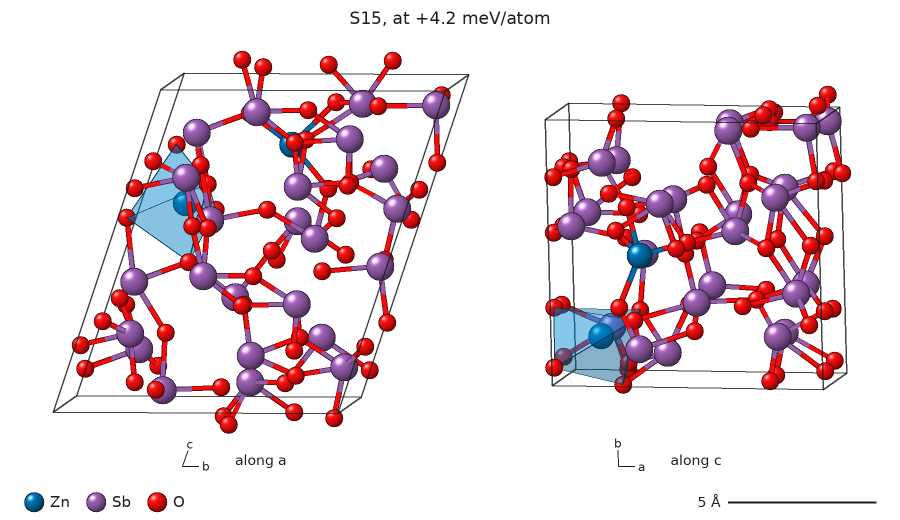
S15, at +4.2 meV/atom, seen along a (left) and along c (right), with its conventional cell outlined. Polyhedra are drawn round Zn where four to nine neighbours enclose it.

S144, with 64 atoms in the cell that was calculated:
P1; a 7.035, b 10.715, c 15.472, α 106.9, β 92.0, γ 91.8
Zn 0.106 0.476 0.743
Zn 0.079 0.528 0.260
Sb 0.658 0.072 0.892
Sb 0.607 0.410 0.826
Sb 0.030 0.727 0.687
Sb 0.147 0.294 0.860
Sb 0.280 0.266 0.565
Sb 0.328 0.974 0.634
Sb 0.160 0.632 0.954
Sb 0.757 0.410 0.607
Sb 0.822 0.078 0.647
Sb 0.745 0.790 0.965
Sb 0.515 0.666 0.725
Sb 0.168 0.994 0.922
Sb 0.734 0.082 0.416
Sb 0.612 0.420 0.322
Sb 0.034 0.758 0.179
Sb 0.153 0.290 0.349
Sb 0.286 0.310 0.080
Sb 0.342 0.992 0.132
Sb 0.207 0.621 0.475
Sb 0.770 0.445 0.107
Sb 0.824 0.099 0.118
Sb 0.794 0.781 0.471
Sb 0.508 0.686 0.228
Sb 0.249 0.961 0.408
O 0.668 0.885 0.879
O 0.923 0.912 0.574
O 0.383 0.911 0.505
O 0.383 0.085 0.877
O 0.701 0.124 0.546
O 0.105 0.160 0.009
O 0.061 0.337 0.631
O 0.284 0.796 0.638
O 0.337 0.348 0.786
O 0.595 0.991 0.678
O 0.008 0.614 0.559
O 0.272 0.385 0.976
O 0.031 0.465 0.865
O 0.501 0.499 0.630
O 0.872 0.563 0.701
O 0.705 0.332 0.707
O 0.234 0.642 0.742
O 0.975 0.725 0.901
O 0.562 0.589 0.827
O 0.770 0.895 0.392
O 0.922 0.939 0.035
O 0.340 0.931 0.999
O 0.459 0.076 0.389
O 0.664 0.141 0.024
O 0.121 0.112 0.484
O 0.071 0.391 0.144
O 0.293 0.815 0.135
O 0.370 0.318 0.282
O 0.617 0.991 0.149
O 0.995 0.636 0.055
O 0.264 0.359 0.471
O 0.071 0.472 0.368
O 0.507 0.530 0.125
O 0.858 0.604 0.206
O 0.712 0.357 0.202
O 0.223 0.670 0.237
O 0.046 0.731 0.422
O 0.516 0.587 0.319
Zn has 4 O at 1.93–2.09 Å; Sb has 3 or 4 O at 1.93–2.35 Å.
Volume 17.41 Å³/atom. Energy +11.1 meV/atom.
By those neighbours, no two Zn share an anion; the Sb polyhedra share corners with one another and form a three-dimensional network. All the bonds between cations and anions together form a three-dimensional network.

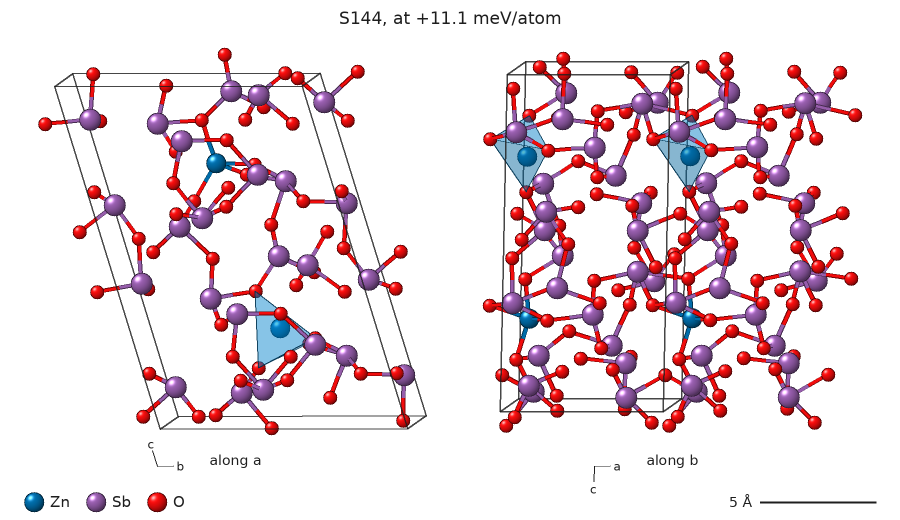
S144, at +11.1 meV/atom, seen along a (left) and along b (right), with its conventional cell outlined. Polyhedra are drawn round Zn where four to nine neighbours enclose it.

S153, with 64 atoms in the cell that was calculated:
P1; a 7.050, b 7.755, c 20.481, α 86.2, β 88.1, γ 88.1
Zn 0.931 0.763 0.764
Zn 0.909 0.245 0.244
Sb 0.359 0.264 0.532
Sb 0.401 0.940 0.708
Sb 0.979 0.486 0.879
Sb 0.855 0.075 0.645
Sb 0.734 0.519 0.649
Sb 0.661 0.264 0.995
Sb 0.797 0.137 0.812
Sb 0.242 0.499 0.721
Sb 0.206 0.706 0.545
Sb 0.199 0.029 0.895
Sb 0.507 0.624 0.842
Sb 0.746 0.823 0.987
Sb 0.263 0.776 0.047
Sb 0.389 0.440 0.208
Sb 0.977 0.000 0.367
Sb 0.841 0.557 0.144
Sb 0.714 0.990 0.141
Sb 0.688 0.785 0.490
Sb 0.843 0.605 0.313
Sb 0.243 0.000 0.210
Sb 0.171 0.238 0.044
Sb 0.269 0.549 0.390
Sb 0.496 0.114 0.336
Sb 0.849 0.363 0.491
O 0.216 0.817 0.954
O 0.069 0.169 0.961
O 0.610 0.039 0.961
O 0.635 0.226 0.534
O 0.359 0.495 0.566
O 0.911 0.456 0.575
O 0.946 0.607 0.692
O 0.717 0.368 0.908
O 0.636 0.929 0.653
O 0.394 0.340 0.999
O 0.005 0.300 0.817
O 0.743 0.275 0.686
O 0.932 0.006 0.737
O 0.500 0.484 0.767
O 0.156 0.620 0.801
O 0.312 0.727 0.676
O 0.790 0.637 0.833
O 0.948 0.964 0.867
O 0.517 0.850 0.788
O 0.340 0.330 0.438
O 0.102 0.624 0.464
O 0.681 0.550 0.459
O 0.539 0.728 0.045
O 0.295 0.015 0.068
O 0.873 0.903 0.063
O 0.936 0.086 0.175
O 0.725 0.878 0.400
O 0.649 0.389 0.173
O 0.414 0.823 0.493
O 0.009 0.802 0.310
O 0.731 0.755 0.186
O 0.963 0.494 0.230
O 0.503 0.008 0.252
O 0.136 0.114 0.287
O 0.287 0.239 0.170
O 0.777 0.159 0.325
O 0.033 0.456 0.358
O 0.446 0.355 0.297
Zn has 4 O at 1.93–2.06 Å; Sb has 3 or 4 O at 1.93–2.36 Å.
Volume 17.44 Å³/atom. Energy +11.3 meV/atom.
By those neighbours, no two Zn share an anion; the Sb polyhedra share corners with one another and form a three-dimensional network. All the bonds between cations and anions together form a three-dimensional network.

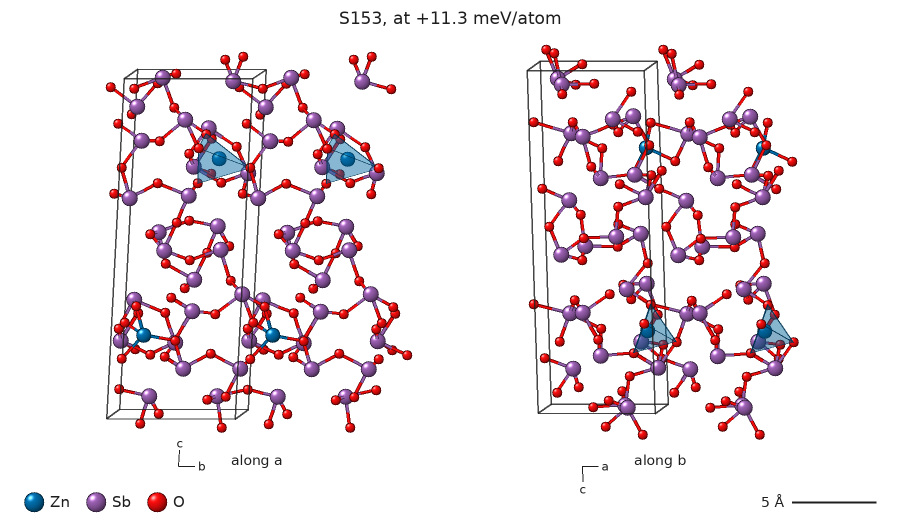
S153, at +11.3 meV/atom, seen along a (left) and along b (right), with its conventional cell outlined. Polyhedra are drawn round Zn where four to nine neighbours enclose it.

S213, with 32 atoms in the cell that was calculated:
P1; a 6.435, b 9.586, c 9.726, α 84.0, β 71.7, γ 74.6
Zn 0.640 0.794 0.162
Sb 0.107 0.009 0.943
Sb 0.826 0.384 0.893
Sb 0.321 0.913 0.558
Sb 0.778 0.072 0.332
Sb 0.212 0.659 0.112
Sb 0.561 0.142 0.803
Sb 0.374 0.159 0.161
Sb 0.806 0.779 0.802
Sb 0.534 0.460 0.287
Sb 0.326 0.539 0.663
Sb 0.995 0.291 0.521
Sb 0.858 0.677 0.471
O 0.540 0.239 0.287
O 0.578 0.989 0.219
O 0.385 0.703 0.229
O 0.860 0.723 0.984
O 0.063 0.222 0.925
O 0.585 0.219 0.982
O 0.319 0.959 0.751
O 0.833 0.984 0.789
O 0.028 0.485 0.743
O 0.801 0.288 0.729
O 0.783 0.208 0.475
O 0.625 0.966 0.497
O 0.523 0.715 0.524
O 0.133 0.741 0.687
O 0.296 0.463 0.192
O 0.905 0.710 0.258
O 0.389 0.016 0.987
O 0.307 0.493 0.476
O 0.829 0.479 0.472
Zn has 4 O at 1.91–2.13 Å; Sb has 3 or 4 O at 1.90–2.33 Å (uncounted ones from 2.35).
Volume 17.16 Å³/atom. Energy +12.5 meV/atom.
By those neighbours, no two Zn share an anion; the Sb polyhedra share corners and edges with one another and form a three-dimensional network. All the bonds between cations and anions together form a three-dimensional network.

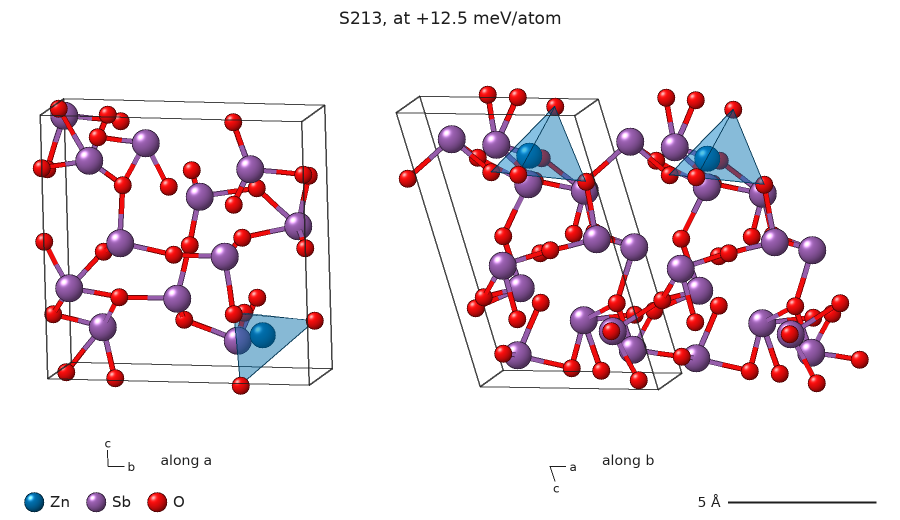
S213, at +12.5 meV/atom, seen along a (left) and along b (right), with its conventional cell outlined. Polyhedra are drawn round Zn.

The lowest state's formation energy from the elements is -1.418 eV per atom. It lies at +55.5 meV/atom against the lowest mixture of the competing phases that were tried. At 0 K in this potential, ZnSb12O19 is unstable against decomposition into ZnSb2O4 and Sb2O3. In this potential, at 100, 200, 300, 450, 600, 750 and 900 K ZnSb12O19 is unstable, and would split into Sb2O3 and ZnSb2O4.
